# Powder patterns and thermal motion: Ca3Sc2Cr2S3F18, polymorph F1

DFT here is VASP in r²SCAN+rVV10.

The nominal charges in Ca3Sc2Cr2S3F18 are Ca +2, Sc +3, Cr +6, S -2 and F -1.

The phonons here are calculated in the learned interatomic potential that was used for the structure search.

A powder pattern is how a laboratory would recognise the phase. The lines' places follow from the cell by Bragg's law, λ = 2d sin θ, and their strengths from the structure factor F = Σ f·exp(−2π² g·U·g)·exp(2πi g·r), summed over the atoms. Here g is the reciprocal vector of length 1/d, r an atom's place, U its tensor of mean square displacements, and f its scattering strength. For X-rays f starts at the atomic number and falls with sin θ/λ, and for neutrons it's a fixed length, which doesn't grow with the atomic number. Both come from standard tables for neutral, natural atoms. The wavelength is set to λ = 1.5406 Å (copper Kα₁) throughout.

Polymorph F1's values are those of ordering F1-1 (P1, 56 atoms) alone. It stands for 99% of the weight at 300 K, which is its own and that of any other orderings that weren't calculated and are assigned to it. It is periodic, so disorder among the sites isn't included.

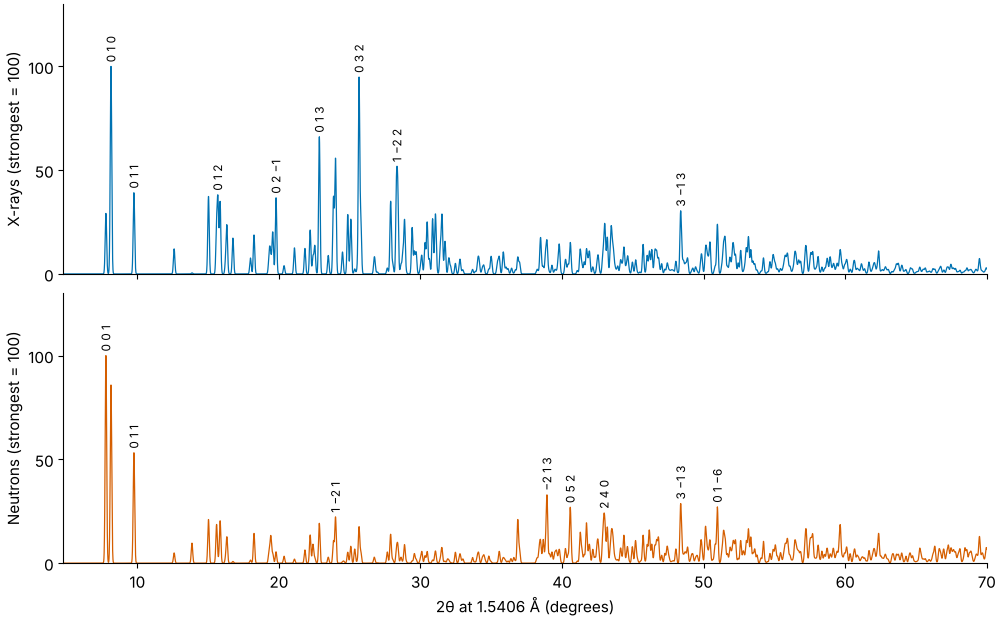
The calculated powder pattern of F1, for X-rays (top) and neutrons (bottom). Lines are given a full width of 0.12°, and some strong peaks are labelled, in the conventional cell of F1, by the reflection that adds the most at their top.

## Polymorph F1

DFT's static cell, in P1, has a = 6.422, b = 11.183 and c = 11.784 Å, with α = 75.2°, β = 82.0° and γ = 86.2°. The thermal strain comes from the learned potential's phonons in twelve strained cells. To first order it is the elastic compliance times Σ E·γ/V, where E is a mode's energy with its zero-point part, γ its Grüneisen tensor and V the volume. At 300 K that gives 0.45%, 0.48% and 0.48% along a, b and c. The cell then has a = 6.451, b = 11.237 and c = 11.841 Å, with α = 75.2°, β = 82.0° and γ = 86.1°, which is 1.4% larger in volume. The fractional coordinates are left as DFT's.

### Thermal motion

An atom of mass m has U = Σ E·e·e*/(m·ω²), averaged over the mesh's wave vectors and summed over the branches, where E is a mode's energy with its zero-point part and e the atom's part of its eigenvector. These come from the learned potential's harmonic phonons, on a mesh of 10×6×6. A finite mesh misses a little of the longest waves' motion. At 300 K the distinct sites have the following, in Å², with B = 8π²U for the mean.

| Element and Wyckoff letter | x | y | z | Least U | Middle | Greatest | Mean U | B |
| --- | --- | --- | --- | --- | --- | --- | --- | --- |
| F a | 0.3455 | 0.2149 | 0.1544 | 0.0077 | 0.0117 | 0.0194 | 0.0129 | 1.02 |
| F a | 0.7032 | 0.0942 | 0.1956 | 0.0078 | 0.0120 | 0.0130 | 0.0110 | 0.87 |
| F a | 0.0337 | 0.4864 | 0.9135 | 0.0075 | 0.0122 | 0.0188 | 0.0128 | 1.01 |
| F a | 0.5110 | 0.9908 | 0.4456 | 0.0067 | 0.0126 | 0.0171 | 0.0122 | 0.96 |
| F a | 0.5049 | 0.2266 | 0.3567 | 0.0071 | 0.0124 | 0.0173 | 0.0123 | 0.97 |
| F a | 0.6779 | 0.8661 | 0.1438 | 0.0071 | 0.0129 | 0.0191 | 0.0130 | 1.03 |
| F a | 0.7761 | 0.3836 | 0.3844 | 0.0071 | 0.0147 | 0.0220 | 0.0146 | 1.15 |
| F a | 0.1850 | 0.3674 | 0.3756 | 0.0070 | 0.0106 | 0.0151 | 0.0109 | 0.86 |
| F a | 0.0909 | 0.8584 | 0.1057 | 0.0077 | 0.0146 | 0.0301 | 0.0175 | 1.38 |
| F a | 0.8754 | 0.7205 | 0.9982 | 0.0077 | 0.0128 | 0.0260 | 0.0155 | 1.23 |
| F a | 0.9266 | 0.3212 | 0.5827 | 0.0081 | 0.0102 | 0.0164 | 0.0116 | 0.91 |
| F a | 0.9318 | 0.5862 | 0.4450 | 0.0070 | 0.0137 | 0.0140 | 0.0116 | 0.91 |
| F a | 0.0012 | 0.1962 | 0.3075 | 0.0077 | 0.0224 | 0.0257 | 0.0186 | 1.47 |
| F a | 0.3122 | 0.9242 | 0.2662 | 0.0062 | 0.0139 | 0.0168 | 0.0123 | 0.97 |
| F a | 0.5443 | 0.5035 | 0.5394 | 0.0069 | 0.0105 | 0.0155 | 0.0110 | 0.86 |
| F a | 0.1897 | 0.4635 | 0.1386 | 0.0084 | 0.0223 | 0.0311 | 0.0206 | 1.63 |
| F a | 0.2328 | 0.4239 | 0.7165 | 0.0061 | 0.0146 | 0.0152 | 0.0120 | 0.95 |
| F a | 0.6214 | 0.7477 | 0.3725 | 0.0065 | 0.0167 | 0.0217 | 0.0150 | 1.18 |
| F a | 0.3456 | 0.5969 | 0.3622 | 0.0071 | 0.0109 | 0.0157 | 0.0112 | 0.89 |
| F a | 0.8377 | 0.3346 | 0.8325 | 0.0063 | 0.0133 | 0.0149 | 0.0115 | 0.91 |
| F a | 0.9146 | 0.9131 | 0.3160 | 0.0065 | 0.0137 | 0.0167 | 0.0123 | 0.97 |
| F a | 0.4024 | 0.3422 | 0.9006 | 0.0066 | 0.0136 | 0.0138 | 0.0113 | 0.90 |
| F a | 0.5732 | 0.5027 | 0.2259 | 0.0075 | 0.0122 | 0.0179 | 0.0125 | 0.99 |
| F a | 0.1907 | 0.1859 | 0.8226 | 0.0073 | 0.0128 | 0.0175 | 0.0125 | 0.99 |
| F a | 0.1178 | 0.9260 | 0.8776 | 0.0081 | 0.0110 | 0.0174 | 0.0122 | 0.96 |
| F a | 0.6038 | 0.1577 | 0.8157 | 0.0079 | 0.0136 | 0.0145 | 0.0120 | 0.95 |
| F a | 0.1655 | 0.1274 | 0.5120 | 0.0065 | 0.0115 | 0.0204 | 0.0128 | 1.01 |
| F a | 0.6407 | 0.3702 | 0.0878 | 0.0075 | 0.0088 | 0.0245 | 0.0136 | 1.07 |
| F a | 0.6344 | 0.9201 | 0.9129 | 0.0080 | 0.0119 | 0.0186 | 0.0128 | 1.01 |
| F a | 0.7544 | 0.1346 | 0.5238 | 0.0063 | 0.0112 | 0.0203 | 0.0126 | 0.99 |
| F a | 0.8888 | 0.0545 | 0.0034 | 0.0074 | 0.0135 | 0.0189 | 0.0133 | 1.05 |
| F a | 0.4313 | 0.0374 | 0.6788 | 0.0069 | 0.0117 | 0.0169 | 0.0118 | 0.93 |
| F a | 0.3598 | 0.0647 | 0.0169 | 0.0072 | 0.0124 | 0.0152 | 0.0116 | 0.91 |
| F a | 0.0041 | 0.2571 | 0.0290 | 0.0067 | 0.0121 | 0.0147 | 0.0111 | 0.88 |
| F a | 0.8956 | 0.6250 | 0.2300 | 0.0075 | 0.0099 | 0.0198 | 0.0124 | 0.98 |
| F a | 0.4196 | 0.2768 | 0.5724 | 0.0069 | 0.0125 | 0.0156 | 0.0117 | 0.92 |
| S a | 0.1720 | 0.7258 | 0.5521 | 0.0103 | 0.0176 | 0.0202 | 0.0161 | 1.27 |
| S a | 0.6341 | 0.6001 | 0.8125 | 0.0172 | 0.0238 | 0.0285 | 0.0231 | 1.83 |
| S a | 0.8709 | 0.8030 | 0.5834 | 0.0130 | 0.0147 | 0.0349 | 0.0209 | 1.65 |
| S a | 0.3346 | 0.6854 | 0.8143 | 0.0159 | 0.0212 | 0.0325 | 0.0232 | 1.83 |
| S a | 0.3379 | 0.8018 | 0.6520 | 0.0115 | 0.0205 | 0.0247 | 0.0189 | 1.49 |
| S a | 0.8144 | 0.7563 | 0.7604 | 0.0105 | 0.0193 | 0.0320 | 0.0206 | 1.63 |
| Ca a | 0.8763 | 0.5206 | 0.0816 | 0.0081 | 0.0085 | 0.0111 | 0.0092 | 0.73 |
| Ca a | 0.0820 | 0.0798 | 0.1651 | 0.0069 | 0.0073 | 0.0100 | 0.0081 | 0.64 |
| Ca a | 0.6357 | 0.2055 | 0.0040 | 0.0070 | 0.0078 | 0.0089 | 0.0079 | 0.62 |
| Ca a | 0.6005 | 0.3496 | 0.7031 | 0.0062 | 0.0089 | 0.0129 | 0.0093 | 0.74 |
| Ca a | 0.1121 | 0.7455 | 0.2893 | 0.0068 | 0.0093 | 0.0148 | 0.0103 | 0.82 |
| Ca a | 0.1927 | 0.4612 | 0.5289 | 0.0066 | 0.0075 | 0.0105 | 0.0082 | 0.65 |
| Sc a | 0.3802 | 0.0303 | 0.8570 | 0.0060 | 0.0071 | 0.0076 | 0.0069 | 0.54 |
| Sc a | 0.6074 | 0.9321 | 0.2951 | 0.0051 | 0.0064 | 0.0074 | 0.0063 | 0.50 |
| Sc a | 0.3981 | 0.3543 | 0.2191 | 0.0061 | 0.0077 | 0.0086 | 0.0075 | 0.59 |
| Sc a | 0.6689 | 0.5661 | 0.3678 | 0.0056 | 0.0063 | 0.0068 | 0.0062 | 0.49 |
| Cr a | 0.8781 | 0.8875 | 0.0027 | 0.0060 | 0.0072 | 0.0076 | 0.0069 | 0.55 |
| Cr a | 0.4610 | 0.1311 | 0.5163 | 0.0055 | 0.0057 | 0.0067 | 0.0060 | 0.47 |
| Cr a | 0.1162 | 0.3380 | 0.8724 | 0.0051 | 0.0058 | 0.0071 | 0.0060 | 0.47 |
| Cr a | 0.9626 | 0.2508 | 0.4455 | 0.0053 | 0.0072 | 0.0079 | 0.0068 | 0.54 |

| T (K) | Mean U of F | Mean U of S | Mean U of Ca | Mean U of Sc | Mean U of Cr |
| --- | --- | --- | --- | --- | --- |
| 0 | 0.0041 | 0.0038 | 0.0024 | 0.0018 | 0.0015 |
| 100 | 0.0057 | 0.0077 | 0.0037 | 0.0028 | 0.0026 |
| 200 | 0.0091 | 0.0140 | 0.0062 | 0.0047 | 0.0045 |
| 300 | 0.0129 | 0.0205 | 0.0088 | 0.0067 | 0.0064 |
| 400 | 0.0168 | 0.0270 | 0.0116 | 0.0088 | 0.0084 |
| 600 | 0.0248 | 0.0403 | 0.0172 | 0.0130 | 0.0125 |
| 900 | 0.0369 | 0.0603 | 0.0257 | 0.0194 | 0.0186 |

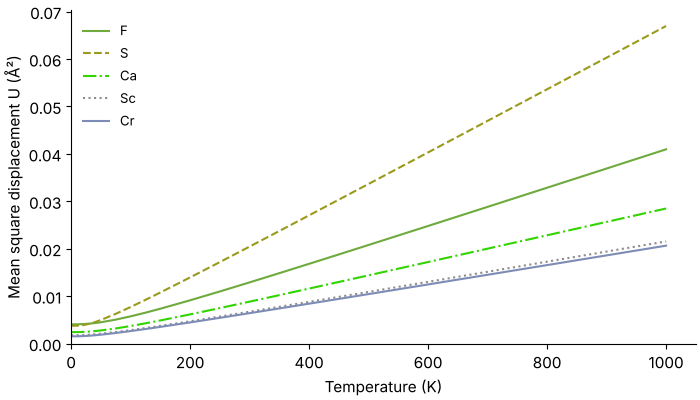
The harmonic mean square displacement along one direction in F1, averaged over directions and over each element's atoms. What remains at 0 K is zero-point motion.

### The strongest X-ray line, worked through

For 0 1 0, d = 10.8560 Å, so 2θ = 8.14° and sin θ/λ = 0.0461 per Å. Each element's sum is over its atoms in the calculated cell of 56, and holds their phases and thermal factors.

| Element | f (electrons) | Sum, real part | Imaginary part |
| --- | --- | --- | --- |
| F | 8.84 | 1.224 | 7.826 |
| S | 15.56 | −0.667 | −5.366 |
| Ca | 19.21 | −1.421 | 1.363 |
| Sc | 20.25 | 0.368 | 0.164 |
| Cr | 23.43 | 0.908 | 1.933 |

Adding f times each sum gives |F| = 60.5 electrons. The line's strength is |F|² times the number of equivalent reflections, 2, times the Lorentz and polarisation factor (1 + cos²2θ)/(sin²θ·cos θ) = 394.2. Neutrons have the same form without the factor 1 + cos²2θ.

### Lines

From 2θ = 3.1° to 70°, 497 distinct reflections reach 1% of the strongest for X-rays or for neutrons. These are the 150 strongest. Reflections that overlap are listed apart.

| h k l | d (Å) | 2θ (°) | Equivalents | X-ray F (electrons) | X-ray strength (strongest = 100) | Neutron F (fm) | Neutron strength (strongest = 100) |
| --- | --- | --- | --- | --- | --- | --- | --- |
| 0 0 1 | 11.3547 | 7.78 | 2 | 31.2 | 29.1 | 46.3 | 100.0 |
| 0 1 0 | 10.8560 | 8.14 | 2 | 60.5 | 100.0 | 44.8 | 85.9 |
| 0 1 1 | 9.0567 | 9.76 | 2 | 45.5 | 39.1 | 42.3 | 53.2 |
| 0 1 −1 | 7.0202 | 12.60 | 2 | 32.7 | 12.1 | 16.6 | 4.9 |
| 1 0 0 | 6.3848 | 13.86 | 2 | 7.4 | 0.5 | 25.5 | 9.6 |
| 1 0 1 | 5.8914 | 15.03 | 2 | 68.8 | 37.3 | 40.8 | 21.0 |
| 0 0 2 | 5.6774 | 15.60 | 2 | 53.8 | 21.2 | 39.6 | 18.4 |
| 0 1 2 | 5.6424 | 15.69 | 2 | 68.2 | 33.6 | 11.2 | 1.5 |
| 1 1 0 | 5.5883 | 15.85 | 2 | 69.9 | 34.5 | 41.8 | 19.9 |
| 0 2 1 | 5.4557 | 16.23 | 2 | 28.1 | 5.3 | 13.9 | 2.1 |
| 0 2 0 | 5.4280 | 16.32 | 2 | 45.0 | 13.5 | 25.5 | 7.0 |
| 1 −1 0 | 5.4225 | 16.33 | 2 | 37.5 | 9.4 | 22.6 | 5.5 |
| 1 0 −1 | 5.2880 | 16.75 | 2 | 52.3 | 17.3 | 8.9 | 0.8 |
| −1 1 1 | 4.9271 | 17.99 | 2 | 37.5 | 7.7 | 12.9 | 1.5 |
| 1 −1 1 | 4.8598 | 18.24 | 2 | 59.5 | 18.8 | 40.7 | 14.3 |
| 0 1 −2 | 4.5830 | 19.35 | 2 | 45.0 | 9.5 | 19.8 | 3.0 |
| 1 1 2 | 4.5646 | 19.43 | 2 | 37.1 | 6.4 | 39.8 | 12.1 |
| 1 0 2 | 4.5359 | 19.56 | 2 | 57.9 | 15.4 | 22.4 | 3.8 |
| 0 2 2 | 4.5284 | 19.59 | 2 | 34.4 | 5.4 | 11.6 | 1.0 |
| 0 2 −1 | 4.4813 | 19.80 | 2 | 90.4 | 36.7 | 27.2 | 5.5 |
| 1 2 0 | 4.2077 | 21.10 | 2 | 56.6 | 12.6 | 17.3 | 1.9 |
| 1 −2 0 | 4.0669 | 21.84 | 2 | 58.0 | 12.3 | 32.3 | 6.4 |
| 1 0 −2 | 3.9998 | 22.21 | 2 | 77.4 | 21.1 | 48.0 | 13.6 |
| −1 2 1 | 3.9655 | 22.40 | 2 | 45.3 | 7.1 | 38.8 | 8.7 |
| 1 2 2 | 3.9419 | 22.54 | 2 | 61.6 | 13.0 | 21.4 | 2.6 |
| 0 1 3 | 3.8883 | 22.85 | 2 | 114.0 | 43.2 | 55.0 | 16.9 |
| 1 −1 2 | 3.8871 | 22.86 | 2 | 83.2 | 23.0 | 20.5 | 2.3 |
| 0 0 3 | 3.7849 | 23.49 | 2 | 53.2 | 8.9 | 23.3 | 2.9 |
| 0 3 1 | 3.7275 | 23.85 | 2 | 109.4 | 36.4 | 45.2 | 10.5 |
| 1 −2 1 | 3.7052 | 24.00 | 2 | 135.5 | 55.1 | 66.1 | 22.1 |
| 1 2 −1 | 3.6319 | 24.49 | 2 | 60.5 | 10.5 | 10.4 | 0.5 |
| 1 1 −2 | 3.5784 | 24.86 | 2 | 101.3 | 28.6 | 33.3 | 5.3 |
| 0 2 3 | 3.5478 | 25.08 | 2 | 94.3 | 24.3 | 39.0 | 7.1 |
| 0 2 −2 | 3.5101 | 25.35 | 2 | 30.0 | 2.4 | 38.7 | 6.8 |
| 0 3 2 | 3.4691 | 25.66 | 2 | 189.5 | 93.6 | 62.3 | 17.3 |
| 1 0 3 | 3.4522 | 25.79 | 2 | 98.6 | 25.1 | 34.2 | 5.2 |
| 1 3 1 | 3.3325 | 26.73 | 2 | 51.0 | 6.2 | 25.3 | 2.6 |
| 0 3 −1 | 3.2229 | 27.66 | 2 | 35.8 | 2.9 | 37.3 | 5.4 |
| 1 3 0 | 3.1958 | 27.90 | 2 | 116.8 | 29.8 | 52.8 | 10.6 |
| 2 0 1 | 3.1794 | 28.04 | 2 | 48.2 | 5.0 | 20.9 | 1.6 |
| 1 −2 2 | 3.1507 | 28.30 | 2 | 137.5 | 40.1 | 41.9 | 6.5 |
| 2 1 1 | 3.1408 | 28.39 | 2 | 133.3 | 37.4 | 47.2 | 8.2 |
| 1 −3 0 | 3.1026 | 28.75 | 2 | 67.6 | 9.4 | 11.9 | 0.5 |
| 1 0 −3 | 3.0896 | 28.87 | 2 | 108.5 | 23.9 | 43.7 | 6.8 |
| 2 −1 0 | 3.0345 | 29.41 | 2 | 106.8 | 22.3 | 18.0 | 1.1 |
| 0 3 3 | 3.0189 | 29.57 | 2 | 73.7 | 10.5 | 36.5 | 4.5 |
| 1 2 −2 | 3.0062 | 29.69 | 2 | 73.1 | 10.2 | 23.0 | 1.8 |
| 2 0 2 | 2.9457 | 30.32 | 2 | 90.1 | 14.9 | 32.9 | 3.5 |
| 0 1 4 | 2.9312 | 30.47 | 2 | 91.3 | 15.1 | 25.5 | 2.1 |
| −1 2 3 | 2.9311 | 30.47 | 2 | 73.4 | 9.8 | 33.0 | 3.5 |
| −1 3 2 | 2.9166 | 30.63 | 2 | 63.1 | 7.1 | 7.9 | 0.2 |
| −2 1 1 | 2.8958 | 30.85 | 2 | 122.5 | 26.5 | 21.7 | 1.5 |
| 2 2 1 | 2.8773 | 31.06 | 2 | 115.0 | 23.0 | 33.5 | 3.5 |
| 2 1 −1 | 2.8470 | 31.40 | 2 | 85.4 | 12.4 | 23.4 | 1.7 |
| 0 0 4 | 2.8387 | 31.49 | 2 | 69.7 | 8.2 | 37.6 | 4.3 |
| 1 1 −3 | 2.8352 | 31.53 | 2 | 113.4 | 21.6 | 35.1 | 3.7 |
| 1 1 4 | 2.8170 | 31.74 | 2 | 88.2 | 12.9 | 14.3 | 0.6 |
| 0 2 −3 | 2.7946 | 32.00 | 2 | 61.9 | 6.2 | 13.9 | 0.6 |
| 0 3 −2 | 2.7556 | 32.46 | 2 | 56.8 | 5.1 | 42.9 | 5.3 |
| 1 2 4 | 2.7289 | 32.79 | 2 | 59.9 | 5.6 | 27.8 | 2.2 |
| 1 −3 2 | 2.5628 | 34.98 | 2 | 69.4 | 6.5 | 12.2 | 0.4 |
| 2 3 1 | 2.5224 | 35.56 | 2 | 75.4 | 7.4 | 46.6 | 5.2 |
| 1 3 4 | 2.5038 | 35.84 | 2 | 68.2 | 5.9 | 3.1 | 0.0 |
| 2 3 0 | 2.4360 | 36.87 | 2 | 80.7 | 7.8 | 95.2 | 20.5 |
| 0 1 5 | 2.3431 | 38.39 | 2 | 28.7 | 0.9 | 53.7 | 6.1 |
| −2 3 1 | 2.3375 | 38.48 | 2 | 118.6 | 15.3 | 64.8 | 8.8 |
| 1 −4 1 | 2.3265 | 38.67 | 2 | 48.5 | 2.5 | 56.5 | 6.6 |
| 1 1 −4 | 2.3173 | 38.83 | 2 | 93.0 | 9.2 | 61.4 | 7.8 |
| −2 1 3 | 2.3118 | 38.93 | 2 | 100.8 | 10.8 | 106.0 | 23.0 |
| 0 2 5 | 2.3103 | 38.95 | 2 | 66.3 | 4.7 | 68.7 | 9.7 |
| 0 2 −4 | 2.2915 | 39.29 | 2 | 63.4 | 4.2 | 51.3 | 5.3 |
| 2 −3 1 | 2.2738 | 39.60 | 2 | 24.9 | 0.6 | 51.0 | 5.2 |
| 0 4 4 | 2.2642 | 39.78 | 2 | 75.1 | 5.7 | 33.8 | 2.2 |
| 2 3 −1 | 2.2624 | 39.81 | 2 | 89.6 | 8.1 | 45.7 | 4.1 |
| −2 2 3 | 2.2228 | 40.55 | 2 | 43.2 | 1.8 | 77.5 | 11.4 |
| 0 5 2 | 2.2214 | 40.58 | 2 | 106.4 | 11.0 | 78.5 | 11.7 |
| 1 −2 4 | 2.2192 | 40.62 | 2 | 59.3 | 3.4 | 62.2 | 7.4 |
| 2 −2 3 | 2.1859 | 41.27 | 2 | 79.0 | 5.8 | 58.0 | 6.2 |
| 0 3 5 | 2.1847 | 41.29 | 2 | 81.5 | 6.2 | 68.4 | 8.6 |
| 0 5 0 | 2.1712 | 41.56 | 2 | 79.1 | 5.7 | 46.8 | 4.0 |
| 1 3 5 | 2.1632 | 41.72 | 2 | 110.3 | 11.1 | 102.2 | 18.9 |
| 1 5 1 | 2.1531 | 41.93 | 2 | 96.7 | 8.4 | 62.0 | 6.9 |
| 3 0 1 | 2.1413 | 42.17 | 2 | 61.8 | 3.4 | 61.1 | 6.6 |
| 0 5 3 | 2.1263 | 42.48 | 2 | 54.1 | 2.6 | 54.0 | 5.1 |
| 2 −3 2 | 2.1230 | 42.55 | 2 | 92.7 | 7.5 | 67.8 | 8.0 |
| −1 1 5 | 2.1080 | 42.87 | 2 | 92.2 | 7.3 | 77.5 | 10.4 |
| 2 4 0 | 2.1039 | 42.96 | 2 | 84.0 | 6.0 | 93.5 | 15.0 |
| 2 4 3 | 2.1022 | 42.99 | 2 | 104.3 | 9.2 | 48.8 | 4.1 |
| 1 2 −4 | 2.0994 | 43.05 | 2 | 123.5 | 12.9 | 82.5 | 11.7 |
| 3 1 2 | 2.0927 | 43.20 | 2 | 144.2 | 17.5 | 100.6 | 17.2 |
| 1 −1 5 | 2.0816 | 43.44 | 2 | 85.7 | 6.1 | 38.0 | 2.4 |
| −1 2 5 | 2.0795 | 43.48 | 2 | 102.9 | 8.8 | 56.6 | 5.4 |
| 1 5 0 | 2.0775 | 43.53 | 2 | 94.9 | 7.4 | 69.8 | 8.2 |
| −1 5 1 | 2.0734 | 43.62 | 2 | 105.0 | 9.1 | 60.4 | 6.1 |
| 3 2 1 | 2.0499 | 44.14 | 2 | 81.2 | 5.3 | 57.3 | 5.4 |
| 0 5 −1 | 2.0407 | 44.35 | 2 | 65.7 | 3.4 | 57.4 | 5.4 |
| −2 4 1 | 2.0398 | 44.38 | 2 | 109.2 | 9.4 | 71.2 | 8.2 |
| 3 2 2 | 2.0298 | 44.61 | 2 | 70.9 | 3.9 | 60.2 | 5.8 |
| −3 1 1 | 2.0147 | 44.96 | 2 | 74.2 | 4.2 | 65.8 | 6.9 |
| −2 4 2 | 1.9828 | 45.72 | 2 | 83.2 | 5.1 | 43.2 | 2.9 |
| −1 3 5 | 1.9826 | 45.73 | 2 | 100.6 | 7.5 | 74.7 | 8.6 |
| 2 4 4 | 1.9709 | 46.01 | 2 | 99.6 | 7.2 | 66.8 | 6.8 |
| 2 −4 1 | 1.9655 | 46.15 | 2 | 82.8 | 5.0 | 85.1 | 11.0 |
| 3 0 3 | 1.9638 | 46.19 | 2 | 98.2 | 7.0 | 63.9 | 6.2 |
| 1 5 4 | 1.9578 | 46.34 | 2 | 116.1 | 9.7 | 72.4 | 7.9 |
| 1 1 −5 | 1.9479 | 46.59 | 2 | 98.4 | 6.9 | 45.8 | 3.1 |
| 0 2 6 | 1.9442 | 46.68 | 2 | 107.8 | 8.2 | 78.7 | 9.2 |
| 2 −3 3 | 1.9394 | 46.80 | 2 | 77.4 | 4.2 | 85.3 | 10.8 |
| 0 0 6 | 1.8925 | 48.04 | 2 | 96.2 | 6.1 | 69.5 | 6.9 |
| 0 3 6 | 1.8808 | 48.35 | 2 | 97.2 | 6.2 | 75.8 | 8.0 |
| 3 −1 3 | 1.8800 | 48.37 | 2 | 171.5 | 19.1 | 107.5 | 16.2 |
| 0 5 −2 | 1.8776 | 48.44 | 2 | 81.9 | 4.4 | 66.3 | 6.1 |
| 1 4 −3 | 1.8727 | 48.58 | 2 | 90.2 | 5.2 | 46.7 | 3.0 |
| 1 6 2 | 1.8272 | 49.87 | 2 | 108.3 | 7.1 | 65.9 | 5.8 |
| 0 6 3 | 1.8186 | 50.12 | 2 | 120.5 | 8.7 | 107.6 | 15.3 |
| 3 0 4 | 1.8162 | 50.19 | 2 | 96.5 | 5.6 | 49.4 | 3.2 |
| 3 −3 0 | 1.8075 | 50.45 | 2 | 150.2 | 13.4 | 82.2 | 8.8 |
| 1 6 3 | 1.7946 | 50.84 | 2 | 61.3 | 2.2 | 62.6 | 5.1 |
| −1 2 6 | 1.7905 | 50.96 | 2 | 95.2 | 5.2 | 70.8 | 6.4 |
| 0 1 −6 | 1.7903 | 50.97 | 2 | 163.6 | 15.5 | 117.4 | 17.7 |
| 3 2 −2 | 1.7766 | 51.39 | 2 | 138.3 | 10.9 | 87.0 | 9.6 |
| 0 4 6 | 1.7739 | 51.47 | 2 | 113.6 | 7.3 | 56.6 | 4.0 |
| 3 3 −1 | 1.7719 | 51.54 | 2 | 139.9 | 11.0 | 78.6 | 7.8 |
| 3 4 2 | 1.7612 | 51.87 | 2 | 85.9 | 4.1 | 66.4 | 5.5 |
| 0 4 −4 | 1.7550 | 52.07 | 2 | 95.8 | 5.1 | 48.4 | 2.9 |
| −1 6 2 | 1.7532 | 52.13 | 2 | 106.5 | 6.2 | 61.8 | 4.7 |
| 2 0 −5 | 1.7493 | 52.25 | 2 | 126.7 | 8.8 | 92.1 | 10.4 |
| −2 4 4 | 1.7436 | 52.44 | 2 | 98.9 | 5.3 | 43.4 | 2.3 |
| −1 3 6 | 1.7380 | 52.62 | 2 | 110.4 | 6.6 | 71.8 | 6.3 |
| 2 −2 5 | 1.7260 | 53.01 | 2 | 127.9 | 8.7 | 79.8 | 7.7 |
| 0 6 −1 | 1.7213 | 53.17 | 2 | 168.6 | 14.9 | 103.8 | 12.9 |
| 2 −4 3 | 1.7165 | 53.33 | 2 | 129.4 | 8.7 | 86.4 | 8.9 |
| 0 5 −3 | 1.7083 | 53.61 | 2 | 90.9 | 4.3 | 73.5 | 6.4 |
| 3 2 5 | 1.6903 | 54.22 | 2 | 120.3 | 7.3 | 90.3 | 9.5 |
| 1 2 7 | 1.6772 | 54.68 | 2 | 109.1 | 5.9 | 63.5 | 4.6 |
| 2 5 5 | 1.6708 | 54.91 | 2 | 124.0 | 7.5 | 70.8 | 5.7 |
| 0 1 7 | 1.6662 | 55.07 | 2 | 82.5 | 3.3 | 69.8 | 5.5 |
| 2 −1 6 | 1.6431 | 55.91 | 2 | 102.6 | 4.9 | 73.8 | 6.0 |
| −1 6 4 | 1.6292 | 56.44 | 2 | 136.6 | 8.6 | 91.1 | 9.0 |
| 2 5 −2 | 1.6101 | 57.16 | 2 | 114.7 | 5.9 | 76.8 | 6.3 |
| 4 1 1 | 1.6079 | 57.25 | 2 | 118.1 | 6.2 | 87.8 | 8.2 |
| 0 7 2 | 1.6011 | 57.52 | 2 | 103.9 | 4.7 | 79.0 | 6.6 |
| −2 5 4 | 1.5990 | 57.60 | 2 | 110.8 | 5.4 | 79.2 | 6.6 |
| 4 0 0 | 1.5962 | 57.71 | 2 | 149.8 | 9.8 | 104.4 | 11.5 |
| 2 2 −5 | 1.5866 | 58.09 | 2 | 120.7 | 6.3 | 81.5 | 6.9 |
| 0 7 0 | 1.5509 | 59.56 | 2 | 83.3 | 2.8 | 72.0 | 5.2 |
| 3 2 6 | 1.5489 | 59.64 | 2 | 106.2 | 4.6 | 89.1 | 7.9 |
| 0 1 −7 | 1.5488 | 59.65 | 2 | 85.3 | 2.9 | 70.5 | 5.0 |
| 0 7 −1 | 1.4876 | 62.37 | 2 | 112.4 | 4.6 | 91.7 | 7.9 |
| −3 6 2 | 1.3516 | 69.49 | 2 | 115.7 | 3.9 | 95.0 | 7.3 |

## Limits

As a test, six supercells were drawn from the harmonic phonons' own distribution of displacements, with zero-point motion. This is the rms force that the harmonic constants miss in them, as a share of the whole, at the first of 100, 300 and 600 K where it passes 40%. The test's supercell is smaller than the phonons', and has harmonic constants of its own. A large share need not shift an element's mean frequency much.

| T (K) | All atoms of F1 | F | S | Ca | Sc | Cr |
| --- | --- | --- | --- | --- | --- | --- |
| 600 | 36% | 36% | 35% | 48% | 34% | 30% |

Texture, absorption, anomalous scattering and diffuse scattering are left out. Each ordering is periodic, so lines that come only from its order would be weaker, broader or absent in a disordered sample. The neutron pattern is the nuclei's alone, with no magnetic lines. For Ca in F1 48% of the rms force isn't harmonic at 600 K, so that element's motion is rough from there. No separate long-range electric term is added to the phonons, so the splitting of longitudinal from transverse optical modes is missing at Γ and rough near it.


DFT did not finish relaxing F1, so its peaks' angles, and their shifts in the learned potential's cell, are for a cell that isn't
  at DFT's minimum.